# The orderings of Au5I4Cl on framework F2

The nominal charges in Au5I4Cl are Au +1, I -1 and Cl -1. This lists ways in which its elements can be arranged on one framework, each relaxed, atoms and cell together. These energies come from a learned interatomic potential, not from DFT, and are for static structures at zero pressure.

Framework F2 was taken from state S465. In its cell of 40 atoms, Cl and I share sites, which gives 4845 arrangements. With the shared sites taken as alike it has space group Cmme, and 20 symmetry operations map the cell on itself. Symmetry leaves 267 distinct ones, and all were relaxed.

The mean cell, in Å and degrees: a 10.870, b 10.874, c 11.790, α 93.8, β 101.5, γ 115.0
Its other atoms, in fractional coordinates:
Au 0.452 0.649 0.701
Au 0.600 0.200 0.100
Au 0.349 0.950 0.100
Au 0.500 0.500 0.500
Au 0.750 0.750 0.500
Au 0.401 0.800 0.900
Au 0.651 0.050 0.900
Au 0.297 0.101 0.298
Au 0.548 0.351 0.298
Au 0.701 0.899 0.701
Au 0.952 0.149 0.701
Au 0.100 0.700 0.100
Au 0.849 0.450 0.100
Au 0.999 0.000 0.499
Au 0.250 0.251 0.500
Au 0.901 0.300 0.901
Au 0.151 0.550 0.901
Au 0.799 0.601 0.299
Au 0.048 0.851 0.298
Au 0.202 0.400 0.702
The shared sites:
1 0.948 0.963 0.823
2 0.454 0.835 0.578
3 0.344 0.765 0.220
4 0.352 0.135 0.977
5 0.246 0.064 0.621
6 0.752 0.936 0.378
7 0.647 0.864 0.023
8 0.653 0.235 0.778
9 0.544 0.163 0.420
10 0.051 0.036 0.179
11 0.449 0.464 0.824
12 0.955 0.336 0.579
13 0.847 0.264 0.222
14 0.854 0.636 0.978
15 0.748 0.563 0.622
16 0.255 0.437 0.379
17 0.149 0.364 0.025
18 0.155 0.736 0.779
19 0.046 0.665 0.420
20 0.553 0.538 0.178

Each line gives the elements on the shared sites in that order, the space group before relaxing if it isn't P1, the number of arrangements that symmetry makes the same as this one, the relaxed volume in Å³/atom, and the energy in meV per atom above the lowest state of Au5I4Cl that the search found. These are the 100 lowest of the 267, in no order.

I I I Cl I I I I Cl I I I I Cl I I I I Cl I, C2/m, ×5, 30.39, +4.7
I I I Cl I Cl I I I I I I I Cl I Cl I I I I, Cm, ×10, 30.40, +5.3
I I I I I I I Cl I Cl I I Cl I I I I I I Cl, ×20, 30.40, +5.2
I Cl I I I I I I I Cl I I Cl I I I I I I Cl, ×20, 30.43, +5.4
I I I I I I I Cl I I I I Cl I Cl I I I I Cl, P-1, ×10, 30.46, +5.6
I Cl I I I I I Cl I I I I Cl I I I I I I Cl, ×20, 30.45, +5.9
Cl I I I I I I Cl I Cl I I Cl I I I I I I I, ×20, 30.48, +6.0
Cl I I I I Cl I I I I I I Cl Cl I I I I I I, P-1, ×10, 30.55, +6.3
I I I I I I I Cl Cl I I I Cl I I Cl I I I I, ×20, 30.43, +6.0
I I Cl I I I I I I I I I Cl Cl I Cl I I I I, ×20, 30.52, +6.1
I Cl I I I I I Cl I Cl I I I I I I I I I Cl, ×20, 30.47, +6.4
I Cl I I I I I I Cl I I I Cl I I Cl I I I I, ×20, 30.35, +5.6
I Cl I I I I I I Cl I I I Cl I I I I Cl I I, P-1, ×10, 30.43, +6.2
I I Cl I I I I Cl I Cl I I I I I I I I I Cl, ×20, 30.45, +5.7
I I Cl I I I I I Cl I I I Cl I I Cl I I I I, ×20, 30.30, +5.0
Cl I I Cl I I I I I Cl I I I Cl I I I I I I, ×20, 30.47, +6.2
I I I Cl I I I I Cl I I I I Cl I Cl I I I I, ×20, 30.40, +5.2
Cl I Cl I I I I I I Cl I I Cl I I I I I I I, ×20, 30.47, +5.7
I I Cl I I I I I Cl Cl I I I I I Cl I I I I, P-1, ×10, 30.43, +6.2
I I I I I Cl I I I Cl I I Cl I I Cl I I I I, ×20, 30.45, +6.4
I I Cl I I I I Cl I I I I Cl I I I I I I Cl, ×20, 30.46, +5.4
I I I I I Cl I Cl I I I I Cl I I Cl I I I I, ×20, 30.39, +5.2
I I Cl I I I I I I Cl I I Cl I I I I I I Cl, C2/m, ×5, 30.39, +4.8
Cl I Cl I I I I Cl I Cl I I I I I I I I I I, P-1, ×10, 30.42, +5.8
I I I Cl I I I I I Cl I I I Cl I I I I I Cl, Cm, ×10, 30.36, +6.1
I I Cl Cl I I I I I I I I Cl I I Cl I I I I, ×20, 30.53, +5.9
I Cl Cl I I I I I Cl I I I I I I Cl I I I I, P-1, ×10, 30.45, +6.2
I I I I I I I I Cl Cl I I Cl I I I I I I Cl, ×20, 30.55, +6.4
Cl I I I I I I I I I I I Cl I I Cl I I I Cl, ×20, 30.44, +5.9
I I I Cl I I I I Cl I I I Cl I I Cl I I I I, ×20, 30.46, +6.0
Cl I I I I I I I I Cl I I I I I Cl I I I Cl, ×20, 30.45, +6.3
I I I I I Cl I I I I I I Cl Cl I Cl I I I I, ×20, 30.46, +5.6
Cl I I I I I I Cl I I I I I I I Cl I I I Cl, ×20, 30.43, +6.2
I Cl I Cl I I I I Cl I I I I I I Cl I I I I, ×20, 30.46, +6.0
I Cl I I I I I I Cl I I I Cl I I I I I I Cl, ×20, 30.48, +6.1
I Cl I I I I I I Cl Cl I I I I I I I I I Cl, ×20, 30.56, +6.4
I I I Cl I I I I I Cl I I I I Cl I I I I Cl, ×20, 30.40, +6.0
I Cl I I I I I Cl I I I I Cl I I Cl I I I I, ×20, 30.42, +6.4
I I I Cl I I I Cl Cl I I I I I I Cl I I I I, ×20, 30.47, +6.3
I I I Cl I I I I I Cl I I Cl I I I I I I Cl, ×20, 30.47, +6.3
Cl I I Cl I Cl I I Cl I I I I I I I I I I I, P-1, ×10, 30.43, +6.0
I I Cl I I I I Cl I I I I Cl I I Cl I I I I, ×20, 30.37, +5.1
Cl I I I I I I I I Cl I Cl I I I I I I I Cl, ×20, 30.55, +6.1
I Cl Cl I I I I I I I I I Cl I I Cl I I I I, ×20, 30.42, +5.5
I I Cl I I I I Cl I Cl I I I I I Cl I I I I, ×20, 30.40, +6.2
I I Cl Cl I I I I Cl I I I I I I Cl I I I I, ×20, 30.48, +6.1
I I I Cl I Cl I I I I I I Cl I I Cl I I I I, ×20, 30.45, +5.6
Cl I I I I I I I I Cl I I I I I I I Cl I Cl, ×20, 30.51, +5.9
I I I Cl I I I Cl Cl I I I I I I I I I Cl I, ×20, 30.45, +5.8
I I I I I I I I I Cl I I Cl Cl I I I I I Cl, ×20, 30.49, +6.5
I I I Cl I Cl I Cl I I I I I I I Cl I I I I, ×20, 30.45, +6.3
I Cl I I I I I Cl I I I I Cl I I I I I Cl I, P-1, ×10, 30.41, +6.1
I I Cl I I I I I I Cl I I Cl I I Cl I I I I, ×20, 30.39, +5.3
Cl I Cl I I I I Cl I I I I I I I I I I I Cl, ×20, 30.50, +6.0
I Cl Cl I I I I Cl I I I I Cl I I I I I I I, ×20, 30.47, +5.8
Cl I I I I Cl I I I I I I Cl I I Cl I I I I, ×20, 30.45, +5.2
Cl I I Cl I I I I I I I I I Cl I I I I I Cl, ×20, 30.34, +5.3
I Cl Cl I I I I I I Cl I I Cl I I I I I I I, ×20, 30.45, +5.6
I Cl I I I Cl I I Cl I I I Cl I I I I I I I, P-1, ×10, 30.49, +6.3
Cl I I I I I I I I Cl Cl I I I I I I I I Cl, C2/m, ×5, 30.50, +4.9
I I Cl I I I I Cl I Cl I I Cl I I I I I I I, ×20, 30.40, +5.2
I I I I I I I Cl I Cl Cl I Cl I I I I I I I, P-1, ×10, 30.47, +6.2
Cl I I I I I I Cl I I I I Cl I I I I I I Cl, P-1, ×10, 30.39, +5.0
Cl Cl I I I I I I I Cl I I I I I I I I I Cl, ×20, 30.54, +6.1
I I I Cl I I I I I I I I I Cl I Cl I I Cl I, ×20, 30.48, +5.8
I Cl I Cl I I I I Cl I I I Cl I I I I I I I, ×20, 30.52, +6.4
I Cl I I I I I Cl I Cl I I Cl I I I I I I I, ×20, 30.45, +6.5
Cl Cl I I I I I I I I I I Cl I I I I I I Cl, P-1, ×10, 30.52, +5.9
Cl I I I I I I Cl I Cl I I I I I I I I I Cl, ×20, 30.41, +5.2
Cl I I I I I I I Cl I I I Cl I I Cl I I I I, ×20, 30.44, +6.2
I I I I I I I Cl I Cl I I Cl I Cl I I I I I, ×20, 30.52, +6.4
I I I I I I I I Cl I I I Cl I I Cl I I I Cl, P-1, ×10, 30.43, +6.1
Cl I I I I I I I I Cl I I Cl I I I I I I Cl, ×20, 30.47, +5.3
I I Cl I I I I I I Cl I I I I I Cl I I I Cl, ×20, 30.40, +5.8
I I Cl I I I I Cl Cl I I I Cl I I I I I I I, ×20, 30.48, +6.4
Cl I I I I I I I Cl I I I I Cl I Cl I I I I, P-1, ×10, 30.43, +6.1
Cl I I Cl I Cl I I I I I I I I I Cl I I I I, ×20, 30.44, +5.7
Cl I I I I Cl I I I I I I Cl I I I I I I Cl, ×20, 30.40, +5.6
Cl I I I I I I Cl I I I I I Cl I I I I I Cl, ×20, 30.41, +5.9
I I Cl I I I I I I I I I Cl I I Cl I I I Cl, ×20, 30.37, +5.2
Cl I I I I Cl I I I Cl I I I I I I I I I Cl, ×20, 30.41, +6.0
I Cl I Cl I I I I Cl I I I I Cl I I I I I I, ×20, 30.45, +5.6
I Cl Cl Cl I I I I I I I I Cl I I I I I I I, ×20, 30.62, +6.4
Cl I I I I I I I I Cl I I I Cl I I I I I Cl, ×20, 30.45, +6.2
Cl I Cl I I I I I I Cl I I I I I Cl I I I I, ×20, 30.45, +6.4
Cl I Cl I I I I I I I I I Cl I I Cl I I I I, ×20, 30.42, +5.5
I I I Cl I I I I Cl Cl I I I Cl I I I I I I, ×20, 30.47, +6.4
I I I I I I I I Cl I I Cl Cl I I Cl I I I I, P-1, ×10, 30.45, +6.1
I I I I I I I Cl I I I I Cl I I I I I Cl Cl, ×20, 30.51, +6.3
I Cl I I I I I I Cl I I Cl I I I I I I Cl I, C2/m, ×5, 30.26, +3.1
Cl I I Cl I I I I Cl I I I I I I Cl I I I I, ×20, 30.45, +5.9
I I I I I I I I I Cl I I Cl I I Cl I I I Cl, ×20, 30.39, +5.9
Cl I I I I I I I Cl Cl I I I I I I I I I Cl, ×20, 30.59, +6.5
I Cl Cl I I Cl I I I I I I Cl I I I I I I I, ×20, 30.43, +5.3
I Cl I I I I I I I I I I Cl I I Cl I I I Cl, ×20, 30.40, +6.0
Cl I I Cl I I I I I Cl I I I I I I I I I Cl, ×20, 30.45, +6.3
Cl I I I I I I Cl Cl I I I I I I I I I I Cl, ×20, 30.54, +6.3
I I I I I I I Cl I Cl I I I I I Cl I I I Cl, ×20, 30.42, +6.4
Cl I I Cl I I I I I I I I Cl I I I I I I Cl, ×20, 30.48, +6.2
I I I I I I I Cl I I I I Cl I I Cl I I I Cl, ×20, 30.40, +5.9

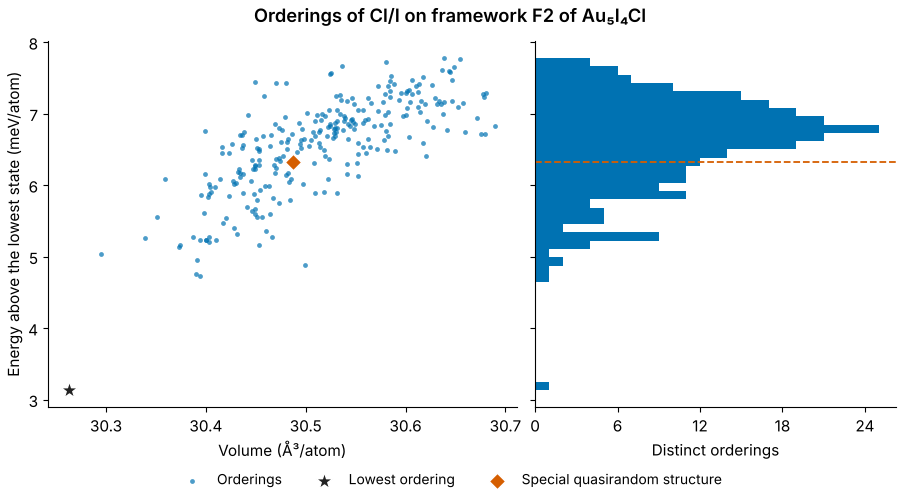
The 267 distinct orderings of Cl/I in the 40-atom cell of framework F2 lie from +3.1 to +7.8 meV/atom once relaxed. The special quasirandom structure lies at +6.3. The mean over all arrangements is +6.6.
